# The statistical mechanics of NaFeCuO2

The nominal charges in NaFeCuO2 are Na +1, Fe +2, Cu +1 and O -2. This works out the orderings within each of its polymorphs, which polymorph is lowest at each temperature, and whether it would split into other compounds. These energies come from a learned interatomic potential, not from DFT, and are for static structures at zero pressure. Heights are in meV per atom above the lowest state that the search found. A structure is given by its space group, its conventional cell in Å and degrees, and one atom of each site, with its Wyckoff position and fractional coordinates. Wave vectors and meshes refer to the primitive cell that was calculated, which isn't always the one printed. An atom's neighbours are those within 1.2 times the distance of its nearest, with each distance scaled by the two atoms' covalent radii, and any within the sum of those radii.

## Exchanges

The energy in eV to exchange two atoms and relax, from the cheapest to the dearest exchange tried:
In S1, in a cell of 60 atoms: Na with Fe, 1.06 to 2.42; Na with Cu, 0.50 to 3.27; Fe with Cu, 2.02 to 3.21.
In S2, in a cell of 60 atoms: Na with Fe, 1.29 to 2.93; Na with Cu, 0.34 to 3.84; Fe with Cu, 2.02 to 4.13.
In S3, in a cell of 60 atoms: Na with Fe, 1.35 to 3.78; Na with Cu, 0.31 to 3.26; Fe with Cu, 2.09 to 2.78.
In S4, in a cell of 60 atoms: Na with Fe, 1.08 to 2.85; Na with Cu, 0.36 to 3.70; Fe with Cu, 2.03 to 3.35.
In S5, in a cell of 60 atoms: Na with Fe, 1.36 to 3.41; Na with Cu, 0.69 to 2.08; Fe with Cu, 1.93 to 3.57.
In S6, in a cell of 60 atoms: Na with Fe, 1.77 to 3.92; Na with Cu, 0.56 to 2.79; Fe with Cu, 2.05 to 3.43.
In S7, in a cell of 60 atoms: Na with Fe, 1.42 to 2.93; Na with Cu, 1.31 to 4.44; Fe with Cu, 2.11 to 3.55.
In S8, in a cell of 60 atoms: Na with Fe, 1.61 to 2.89; Na with Cu, 0.73 to 3.39; Fe with Cu, 1.93 to 3.40.
In S9, in a cell of 60 atoms: Na with Fe, 1.21 to 2.74; Na with Cu, 0.03 to 3.08; Fe with Cu, 2.09 to 3.20.
In S10, in a cell of 60 atoms: Na with Fe, 0.72 to 2.48; Na with Cu, 0.20 to 3.42; Fe with Cu, 1.82 to 3.17.
In S11, in a cell of 60 atoms: Na with Fe, 1.25 to 2.46; Na with Cu, 0.41 to 3.42; Fe with Cu, 2.07 to 3.53.
In S13, in a cell of 60 atoms: Na with Fe, 1.04 to 2.98; Na with Cu, -0.02 to 3.48; Fe with Cu, 1.78 to 2.47.

## Competing phases

206 phases of these elements were relaxed in the same potential. They are known or predicted structures, some with an element swapped. The lowest mixture of them with the composition NaFeCuO2, by shares of the atoms, with formation energies in eV per atom:
0.8000 of NaFeO2 (R-3m), -1.8102
0.2000 of Cu (Fm-3m), 0.0000
The mixture's formation energy is -1.4482 and that of the lowest state of NaFeCuO2 is -1.2652 eV per atom, so the crystal lies 183.0 meV/atom above the mixture at 0 K, without zero-point energy. At 0 K in this potential, NaFeCuO2 is unstable against decomposition into NaFeO2 and Cu. A competing phase that the list lacks would raise that height.

Other phases, with the space group that each started in, its formation energy in eV per atom and its height in meV per atom above that mixture's plane, which isn't unique, as the mixture has fewer phases than elements:
Na3FeO3 (P21/c) -1.693, 0
Fe (Fmmm) 0.000, 0
Cu (P63/mmc) 0.003, +3
Na7Fe3O8 (P-1) -1.714, +5
Cu (P63/mmc) 0.008, +8
Na8Fe2O7 (P21/c) -1.652, +13
Na4Fe2O5 (P21/c) -1.719, +17
Na3FeO3 (P-1) -1.674, +19
Na4Fe2O5 (P21/c) -1.716, +19
NaFeO2 (Pna21) -1.785, +26
Na5FeO4 (Pbca) -1.616, +30
Na5FeO4 (Pbca) -1.614, +32
Na4Fe2O5 (Fddd) -1.703, +32
NaFeO2 (P41212) -1.775, +35
Na5FeO4 (Pmn21) -1.609, +37
Na3FeO3 (C2/m) -1.649, +44
Na4FeO3 (Cc) -1.514, +50
Na4FeO3 (P21/c) -1.512, +52
Na2Fe3O5 (P-1) -1.717, +61
Fe3Cu (Cmmm) 0.069, +69
Na4FeO3 (P-1) -1.493, +70
Na2FeO2 (Immm) -1.508, +72
Na3FeO3 (P42/mnm) -1.616, +77
Na6Fe2O5 (Cm) -1.485, +85
Na6Fe2O5 (C2/m) -1.482, +88
Na2FeO2 (Cmc21) -1.490, +90
Na5Fe7O12 (C2) -1.686, +96
Na3Fe5O9 (C2/c) -1.761, +98
Na5Fe11O16 (P-1) -1.649, +99
NaFe2O3 (P-3m1) -1.654, +102
Na6Fe7O14 (R-3) -1.749, +104
Na4Fe2O5 (C2/c) -1.627, +109
Na5Fe6O12 (P-1) -1.738, +122
Na3FeO2 (P42/mnm) -1.303, +123
Na14Fe2O9 (P-3) -1.422, +132
Na2O (Fm-3m) -1.399, +138
Na4FeO4 (P-1) -1.615, +141
Na6FeO4 (P42/nmc) -1.415, +141
Na3CuO2 (P42/mnm) -1.277, +150
Na6FeO4 (P63mc) -1.406, +150
Fe (Fm-3m) 0.152, +152
Na3CuO2 (Ibam) -1.270, +156
NaFe3O5 (Pnnm) -1.744, +157
Na3CuO2 (P21/c) -1.268, +158
Na3CuO2 (P41212) -1.265, +161
Na4Cu2O3 (I41/a) -1.225, +165
Na7Fe5O12 (C2) -1.666, +172
Na8FeO6 (Cc) -1.495, +172
NaCuO (I4/mmm) -1.137, +179
NaFe5O8 (P4332) -1.729, +199
Na2O (P42/mnm) -1.335, +202
Na2O (Pnnm) -1.335, +202
Fe3O4 (Fd-3m) -1.669, +211
Fe3O4 (C2/c) -1.669, +211
NaFe5O8 (R-3m) -1.696, +232
Na2FeO3 (Cc) -1.626, +239
NaCuO (Cmcm) -1.066, +250
Fe2O3 (R-3c) -1.718, +256
Na2FeO3 (C2/m) -1.601, +264
Na2FeO3 (P2/c) -1.601, +264
Fe4O5 (Cmcm) -1.560, +268
FeO (Fm-3m) -1.376, +270
Fe38O39 (P-1) -1.395, +272
Na14Cu2O9 (P-3) -1.281, +273
Fe2O3 (Ia-3) -1.697, +278
Fe17O18 (P-1) -1.411, +282
Na6CuO4 (Cc) -1.274, +283
Na4CuO3 (Cc) -1.273, +291
Fe9O10 (P-1) -1.440, +292
Fe10O11 (P-1) -1.430, +294
Fe10O11 (P-1) -1.427, +297
Fe10O11 (P-1) -1.423, +300
Na6CuO4 (P42/nmc) -1.256, +301
Fe8O9 (P-1) -1.438, +304
Fe2O3 (Pbcn) -1.668, +306
Na3Fe5O10 (P-1) -1.627, +311
FeO (P42/mmc) -1.327, +319
Na3Cu5O4 (P21/c) -0.941, +321
Fe7O8 (Fm-3m) -1.432, +324
Na4Cu6O5 (P-62c) -0.947, +326
Fe5O7 (C2/m) -1.587, +333
Fe5CuO8 (F-43m) -1.540, +341
Na3FeO4 (C2/m) -1.546, +347
Na2CuO2 (Cmc21) -1.232, +348
NaFe2O4 (Pnma) -1.614, +361
Na2CuO2 (Immm) -1.219, +362
FeCuO2 (R-3m) -1.284, +362
FeCuO2 (C2/m) -1.284, +362
Na3FeO4 (P2/c) -1.531, +362
FeCuO2 (P63/mmc) -1.284, +362
Fe5CuO8 (R-3m) -1.516, +365
Na9Cu2O7 (Pca21) -1.238, +372
Na2CuO2 (P21/m) -1.204, +376
Na9Cu2O7 (P213) -1.229, +381
Na5CuO4 (P4/nmm) -1.263, +383
Na3FeO4 (P21) -1.506, +387
Na3FeO4 (Pmn21) -1.505, +387
Fe13O19 (C2/m) -1.566, +388
NaCu3O2 (Ibam) -0.809, +398
Na7Cu2O6 (C2/c) -1.223, +401
NaFe2O4 (P-1) -1.569, +405
NaFe2O4 (P1) -1.566, +409
Na3CuO3 (Cmce) -1.284, +409
NaFe2O4 (P-1) -1.557, +418
Na12Cu7O14 (Cm) -1.214, +422
Na3CuO3 (P42/mnm) -1.269, +424
Na5Cu3O6 (P21/c) -1.214, +432
NaCu2O2 (Pnma) -1.000, +448
Na8Cu5O10 (Cm) -1.207, +453
Fe5O8 (P4332) -1.570, +455
NaCu2O2 (P42/nmc) -0.992, +456
Na7Cu3O8 (P-1) -1.245, +474
Na4FeO5 (P-1) -1.426, +483
Na3Cu2O4 (P21/c) -1.197, +485
Na4FeO5 (P1) -1.416, +493
Na3Cu2O4 (Cmcm) -1.187, +495
Fe5O8 (C2/m) -1.526, +500
Fe5O8 (R-3m) -1.522, +503
Na4FeO5 (P4/n) -1.405, +504
Na2Fe2O5 (Ima2) -1.470, +505
Na6O (P63/m) -0.530, +505
Na4FeO5 (P-1) -1.403, +506
Na2Fe5O10 (P-1) -1.506, +507
Fe2CuO4 (I41/amd) -1.371, +509
Fe2CuO4 (Fd-3m) -1.364, +517
Na3Cu2O4 (C2/m) -1.154, +528
Fe5O8 (F-43m) -1.465, +560
Cu2O (Pn-3m) -0.535, +562
Na2Fe3O7 (P-1) -1.467, +562
Na4Cu3O6 (P-1) -1.147, +574
Na4Cu3O6 (Cm) -1.136, +586
NaFe3O6 (C2/m) -1.440, +600
Na2Cu3O4 (Immm) -1.004, +605
Na4Cu3O6 (C2/m) -1.106, +616
Na2Fe7O14 (P-1) -1.411, +650
Na (I-43d) 0.000, +659
Na (P63/mmc) 0.000, +659
Na (Im-3m) 0.000, +659
Na7Cu7O13 (P1) -1.070, +685
NaCuO2 (C2/m) -1.110, +700
NaCuO2 (P-1) -1.110, +700
NaFe4O8 (C2/m) -1.366, +710
Na2FeO4 (Cmcm) -1.355, +714
NaCuO2 (Cmcm) -1.095, +716
NaO (P-62m) -1.256, +719
NaO (Immm) -1.248, +727
NaO (Cmce) -1.245, +730
Na2FeO4 (Pnma) -1.338, +731
NaO (P63/mmc) -1.242, +733
Na2FeO4 (P-1) -1.318, +751
NaFeO3 (R-3) -1.355, +752
Fe3Cu3O8 (R-3m) -1.125, +756
Cu4O3 (I41/amd) -0.646, +764
NaCu2O3 (C2/m) -0.937, +819
NaCu2O3 (C2/m) -0.934, +822
NaCu2O3 (Pmmn) -0.896, +860
NaCu5O6 (P2/m) -0.835, +865
NaCu3O4 (Pm-3n) -0.846, +882
NaCu3O4 (P4122) -0.825, +902
CuO (Cccm) -0.734, +912
CuO (C2/c) -0.733, +912
CuO (P42/mmc) -0.733, +912
FeCu2O4 (I41/amd) -0.959, +922
Cu8O7 (Cm) -0.600, +936
Cu8O7 (C2) -0.590, +946
FeCuO3 (R-3) -1.023, +951
FeO2 (Pnma) -1.205, +989
FeO2 (Pm) -1.194, +1000
FeO2 (I4/m) -1.194, +1000
FeO2 (P-3m1) -1.142, +1052
Fe8O17 (P1) -1.123, +1115
NaCu6O8 (Fm-3m) -0.638, +1161
FeCu5O8 (F-43m) -0.707, +1173
FeCu3O6 (Cmmm) -0.674, +1301
Na2O3 (I-43d) -0.929, +1309
Cu3O4 (P21/c) -0.568, +1313
Cu3O4 (Ibam) -0.446, +1435
Cu2O3 (Fdd2) -0.433, +1541
NaO2 (Pnnm) -0.833, +1580
NaO2 (Pa-3) -0.829, +1585
Cu2O3 (Ia-3) -0.381, +1593
NaO2 (P21/c) -0.815, +1599
NaO2 (Pbca) -0.808, +1605
NaO3 (Imm2) -0.576, +2057
NaO4 (P4/mbm) -0.424, +2341
Na2O9 (P21/c) -0.394, +2418
NaO8 (Cm) -0.184, +2814
NaO8 (C2) -0.173, +2825
NaO8 (C2/m) -0.171, +2827
O2 (C2/m) 0.000, +3291
O2 (P41212) 0.003, +3294

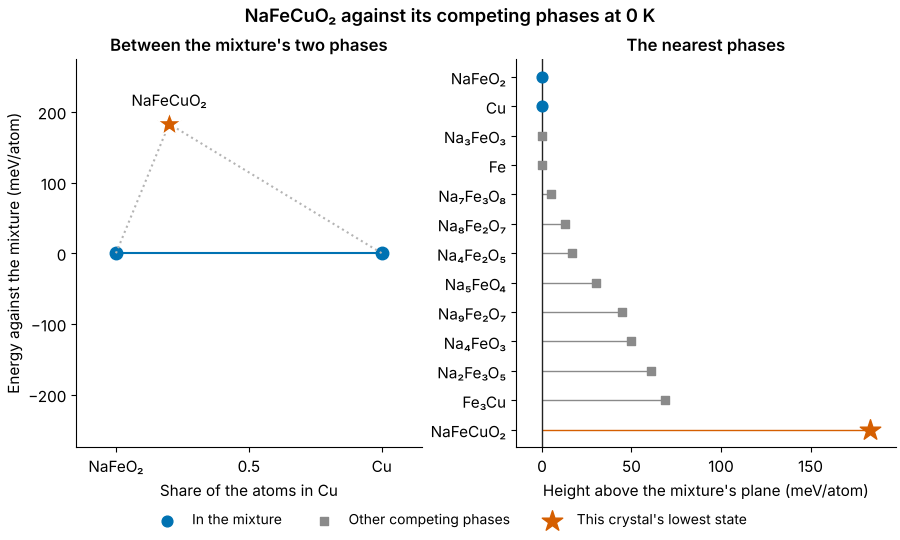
At 0 K the lowest state of NaFeCuO2 lies 183.0 meV/atom above the lowest mixture of the competing phases that were tried, which by shares of the atoms is 80% NaFeO2 and 20% Cu. On the right, the lowest form of each nearby phase is set against a plane through the mixture's energies. With fewer phases than elements that plane isn't unique, so the other phases' heights depend on its choice.

## The polymorphs against temperature

A polymorph is one ordered structure, or one framework with all its orderings, and states of nearly the same structure count as one. Its free energy is its static energy, with the free energy of its own orderings if it has any, plus harmonic vibrations, which for a framework are interpolated between those of up to three orderings. The symmetry copies of a framework's lowest ordering don't count as entropy in it. Polymorphs don't mix: at each temperature the crystal takes the one of lowest free energy. The harmonic estimate flatters floppy frameworks, above all when hot, and knows nothing of melting. Orderings are worked out for only a few frameworks at most, so any other polymorph has no entropy of mixing, and its free energy is an upper bound.

In this potential, at 100, 200, 300, 450, 600, 750 and 900 K NaFeCuO2 is unstable, and would split into Cu and NaFeO2. The products are the lowest mixture of the competing phases at each temperature, as ordered harmonic solids or ideal gases at 1 bar. There are no liquids, so a temperature at which a gas appears is rough. They form no solid solutions, which flatters a hot crystal. Nothing here says how fast it would split.

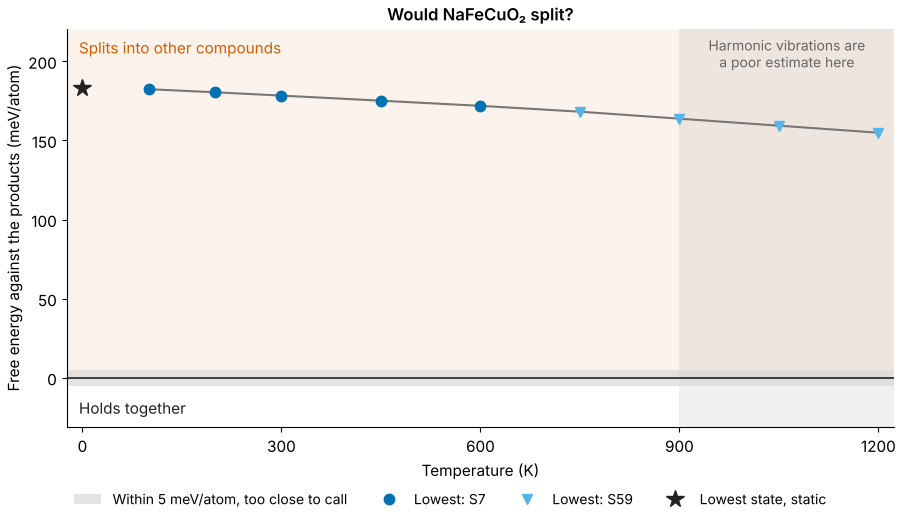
The free energy of the lowest polymorph against the lowest products at each temperature, in the learned potential with harmonic vibrations on both sides. It lies at +178.3 meV/atom at 300 K and +163.7 at 900 K. S59 owes much to soft modes, where the harmonic estimate is poor. The products are Cu and NaFeO2 at 300 K, and the same at 900 K. They form no solid solutions, and nothing is allowed to melt.
